# Thermoelectric transport: TbPrHf2F14, polymorph S42

The bands are VASP's, in r²SCAN, with a Hubbard U where the polymorph has one.

The nominal charges in TbPrHf2F14 are Tb +3, Pr +3, Hf +4 and F -1.

## Thermoelectric transport in TbPrHf2F14 (S42)

The values are those of state S42, which stands for the polymorph. The bands, and any rates of scattering, are those of the calculation of the carriers.

### From the bands alone

The Seebeck coefficient S is the mean entropy that a carrier takes with it, over its charge. It depends on how the time between collisions changes with energy, and not on its size, so with few carriers, all of one kind, the bands nearly settle it. Rigid bands are filled to each doping. Two simple models show how much it hangs on the scattering: one time for all carriers, and a rate in proportion to the density of states, as sound waves give. σ/τ is the conductivity for each second of that one time. A mean S is tr(σS)/tr σ, in which each direction counts by its conductivity, so off-diagonal terms can put it outside the three entries shown. The second model's rate can turn the sign of S, which is that model's doing and no prediction. Where heat excites about as many carriers as the doping gives, electrons and holes cancel in S, which then hangs on the gap and on the ratio of their times.

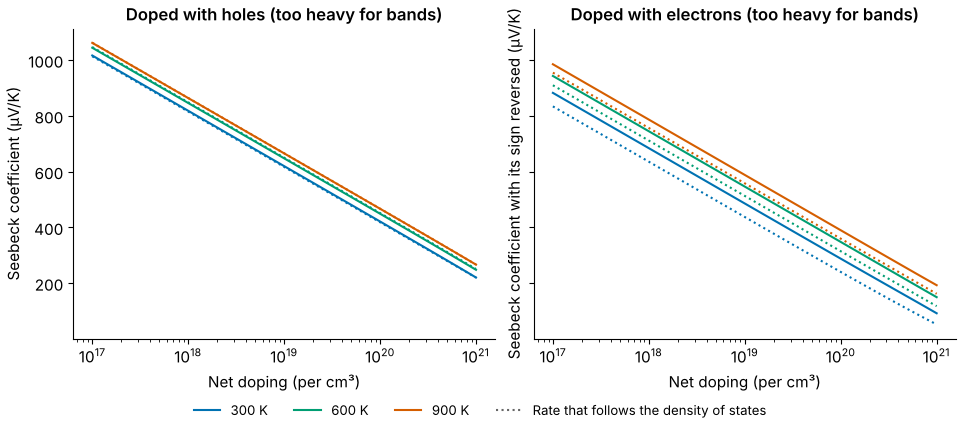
The Seebeck coefficient of TbPrHf2F14 (S42) from its bands alone, for grains side by side. Solid lines give every carrier the same time between collisions, and dotted ones a rate of scattering in proportion to the density of states. Where the carriers are too heavy for bands, the values are only formal.

With holes, which are too heavy for band transport, so that these are formal values, BoltzTraP2's sums give the following, with S in μV/K:

| T (K) | Net doping per cm³ | Fermi level into the band (eV) | S xx | S yy | S zz | Mean S | Mean S in the second model | σ/τ (S/(m s)) |
| --- | --- | --- | --- | --- | --- | --- | --- | --- |
| 300 | 10¹⁷ | −0.257 | +992 | +1021 | +981 | +1017 | +1014 | 1.67×10¹⁴ |
| 300 | 3×10¹⁷ | −0.229 | +897 | +926 | +887 | +922 | +919 | 5.02×10¹⁴ |
| 300 | 10¹⁸ | −0.198 | +794 | +823 | +783 | +818 | +815 | 1.67×10¹⁵ |
| 300 | 3×10¹⁸ | −0.169 | +699 | +728 | +689 | +724 | +721 | 5.02×10¹⁵ |
| 300 | 10¹⁹ | −0.138 | +596 | +624 | +585 | +620 | +617 | 1.67×10¹⁶ |
| 300 | 3×10¹⁹ | −0.110 | +501 | +530 | +490 | +525 | +522 | 5.01×10¹⁶ |
| 300 | 10²⁰ | −0.078 | +397 | +426 | +386 | +421 | +419 | 1.67×10¹⁷ |
| 300 | 3×10²⁰ | −0.049 | +302 | +330 | +290 | +326 | +324 | 4.98×10¹⁷ |
| 300 | 10²¹ | −0.014 | +199 | +224 | +184 | +221 | +220 | 1.63×10¹⁸ |
| 600 | 10¹⁷ | −0.553 | +1063 | +1043 | +1037 | +1044 | +1047 | 1.23×10¹⁴ |
| 600 | 3×10¹⁷ | −0.496 | +970 | +949 | +943 | +950 | +952 | 3.70×10¹⁴ |
| 600 | 10¹⁸ | −0.434 | +867 | +845 | +840 | +846 | +849 | 1.23×10¹⁵ |
| 600 | 3×10¹⁸ | −0.377 | +772 | +750 | +745 | +752 | +754 | 3.70×10¹⁵ |
| 600 | 10¹⁹ | −0.315 | +668 | +646 | +642 | +648 | +650 | 1.23×10¹⁶ |
| 600 | 3×10¹⁹ | −0.258 | +574 | +552 | +547 | +553 | +556 | 3.70×10¹⁶ |
| 600 | 10²⁰ | −0.196 | +470 | +448 | +443 | +449 | +452 | 1.23×10¹⁷ |
| 600 | 3×10²⁰ | −0.138 | +376 | +352 | +349 | +354 | +357 | 3.66×10¹⁷ |
| 600 | 10²¹ | −0.071 | +275 | +246 | +246 | +248 | +251 | 1.19×10¹⁸ |
| 900 | 10¹⁷ | −0.863 | +1109 | +1056 | +1092 | +1062 | +1062 | 9.09×10¹³ |
| 900 | 3×10¹⁷ | −0.778 | +1015 | +962 | +1000 | +968 | +968 | 2.73×10¹⁴ |
| 900 | 10¹⁸ | −0.685 | +912 | +858 | +897 | +864 | +864 | 9.09×10¹⁴ |
| 900 | 3×10¹⁸ | −0.599 | +817 | +763 | +802 | +769 | +770 | 2.73×10¹⁵ |
| 900 | 10¹⁹ | −0.506 | +714 | +660 | +699 | +666 | +666 | 9.09×10¹⁵ |
| 900 | 3×10¹⁹ | −0.421 | +619 | +565 | +604 | +571 | +571 | 2.72×10¹⁶ |
| 900 | 10²⁰ | −0.327 | +515 | +461 | +501 | +467 | +467 | 9.06×10¹⁶ |
| 900 | 3×10²⁰ | −0.241 | +421 | +366 | +407 | +372 | +372 | 2.69×10¹⁷ |
| 900 | 10²¹ | −0.143 | +319 | +260 | +305 | +267 | +267 | 8.71×10¹⁷ |

With four different tenths of the k-points left out of the fit, the mean S at 300 K and 10¹⁹ holes per cm³ is +620.0, +620.0, +620.0 and +620.0.

With electrons, which are too heavy for band transport, so that these are formal values, BoltzTraP2's sums give the following, with S in μV/K:

| T (K) | Net doping per cm³ | Fermi level into the band (eV) | S xx | S yy | S zz | Mean S | Mean S in the second model | σ/τ (S/(m s)) |
| --- | --- | --- | --- | --- | --- | --- | --- | --- |
| 300 | 10¹⁷ | −0.217 | −878 | −905 | −874 | −883 | −834 | 3.44×10¹⁴ |
| 300 | 3×10¹⁷ | −0.188 | −783 | −811 | −780 | −788 | −739 | 1.03×10¹⁵ |
| 300 | 10¹⁸ | −0.157 | −679 | −707 | −676 | −684 | −636 | 3.44×10¹⁵ |
| 300 | 3×10¹⁸ | −0.129 | −585 | −612 | −581 | −590 | −541 | 1.03×10¹⁶ |
| 300 | 10¹⁹ | −0.097 | −481 | −509 | −478 | −486 | −438 | 3.42×10¹⁶ |
| 300 | 3×10¹⁹ | −0.069 | −386 | −414 | −383 | −391 | −343 | 1.02×10¹⁷ |
| 300 | 10²⁰ | −0.036 | −283 | −310 | −281 | −288 | −241 | 3.31×10¹⁷ |
| 300 | 3×10²⁰ | −0.004 | −189 | −215 | −189 | −195 | −149 | 9.20×10¹⁷ |
| 300 | 10²¹ | +0.038 | −84 | −108 | −95 | −92 | −52 | 2.37×10¹⁸ |
| 600 | 10¹⁷ | −0.493 | −935 | −962 | −950 | −943 | −910 | 1.67×10¹⁴ |
| 600 | 3×10¹⁷ | −0.436 | −840 | −867 | −855 | −849 | −815 | 5.00×10¹⁴ |
| 600 | 10¹⁸ | −0.374 | −736 | −763 | −751 | −745 | −712 | 1.66×10¹⁵ |
| 600 | 3×10¹⁸ | −0.317 | −642 | −669 | −657 | −650 | −617 | 4.99×10¹⁵ |
| 600 | 10¹⁹ | −0.255 | −538 | −565 | −553 | −547 | −513 | 1.66×10¹⁶ |
| 600 | 3×10¹⁹ | −0.198 | −443 | −470 | −458 | −452 | −418 | 4.96×10¹⁶ |
| 600 | 10²⁰ | −0.135 | −339 | −367 | −355 | −348 | −315 | 1.63×10¹⁷ |
| 600 | 3×10²⁰ | −0.075 | −244 | −272 | −261 | −253 | −220 | 4.65×10¹⁷ |
| 600 | 10²¹ | −0.005 | −139 | −169 | −161 | −150 | −118 | 1.31×10¹⁸ |
| 900 | 10¹⁷ | −0.789 | −974 | −1009 | −992 | −985 | −955 | 1.01×10¹⁴ |
| 900 | 3×10¹⁷ | −0.704 | −879 | −914 | −898 | −891 | −860 | 3.02×10¹⁴ |
| 900 | 10¹⁸ | −0.610 | −776 | −810 | −794 | −787 | −757 | 1.01×10¹⁵ |
| 900 | 3×10¹⁸ | −0.525 | −681 | −716 | −699 | −692 | −662 | 3.02×10¹⁵ |
| 900 | 10¹⁹ | −0.432 | −577 | −612 | −596 | −588 | −558 | 1.00×10¹⁶ |
| 900 | 3×10¹⁹ | −0.346 | −482 | −517 | −501 | −494 | −464 | 3.00×10¹⁶ |
| 900 | 10²⁰ | −0.252 | −379 | −414 | −397 | −390 | −360 | 9.90×10¹⁶ |
| 900 | 3×10²⁰ | −0.165 | −284 | −320 | −303 | −296 | −265 | 2.87×10¹⁷ |
| 900 | 10²¹ | −0.065 | −180 | −219 | −201 | −193 | −162 | 8.57×10¹⁷ |

With four different tenths of the k-points left out of the fit, the mean S at 300 K and 10¹⁹ electrons per cm³ is −485.7, −485.8, −485.9 and −485.9.

### Limits

The error bar on a Seebeck coefficient from the bands alone is its largest change when a tenth of the k-points is left out of the fit. That covers the sampling alone, and not the functional or the model. Two of the holes' bands meet within 0.1 eV of the edge. The series rounds such a crossing, which can move the mass by more than its error bar. Spin–orbit coupling is left out of S42, though heavy elements make up much of a band edge in the run that relaxed the cell, so that side's mass is uncertain. The 4f electrons are held in the core, so their levels and moments, which may trap or scatter carriers, are left out. No power factor is given for holes. The holes' conductivity mass is over 3 electron masses, so they would go only about an atomic spacing between collisions, and band transport doesn't describe them. No power factor is given for electrons. The electrons' conductivity mass is over 3 electron masses, so they would go only about an atomic spacing between collisions, and band transport doesn't describe them. The holes are so heavy that they may hop, and the Seebeck coefficient of a band then doesn't apply. The electrons are so heavy that they may hop, and the Seebeck coefficient of a band then doesn't apply. The bands are taken as rigid, and as they are at 0 K. Whether the crystal can be doped so far, or survives these temperatures, isn't decided here.
